# The orderings of Ca3Sc2P4O16 on framework F1

The nominal charges in Ca3Sc2P4O16 are Ca +2, Sc +3, P +5 and O -2. This lists ways in which its elements can be arranged on one framework, each relaxed, atoms and cell together. These energies come from a learned interatomic potential, not from DFT, and are for static structures at zero pressure.

Framework F1 was taken from state S1. In its cell of 50 atoms, Ca and Sc share sites, which gives 210 arrangements. With the shared sites taken as alike it has space group P1, and 1 symmetry operations map the cell on itself. Symmetry leaves 210 distinct ones, and all were relaxed.

The mean cell, in Å and degrees: a 4.905, b 8.684, c 14.974, α 86.5, β 89.8, γ 87.5
Its other atoms, in fractional coordinates:
P 0.979 0.562 0.484
P 0.493 0.093 0.513
P 0.536 0.781 0.278
P 0.030 0.270 0.221
P 0.474 0.065 0.979
P 0.960 0.596 0.012
P 0.042 0.272 0.777
P 0.526 0.767 0.731
O 0.594 0.176 0.430
O 0.087 0.462 0.413
O 0.401 0.837 0.362
O 0.207 0.411 0.212
O 0.391 0.239 0.965
O 0.875 0.698 0.086
O 0.114 0.175 0.306
O 0.604 0.608 0.287
O 0.653 0.046 0.061
O 0.713 0.970 0.539
O 0.794 0.874 0.263
O 0.077 0.170 0.141
O 0.362 0.802 0.194
O 0.732 0.325 0.225
O 0.688 0.522 0.510
O 0.799 0.450 0.033
O 0.868 0.661 0.922
O 0.641 0.012 0.902
O 0.872 0.325 0.857
O 0.335 0.834 0.658
O 0.960 0.733 0.455
O 0.883 0.281 0.689
O 0.628 0.608 0.712
O 0.129 0.099 0.790
O 0.171 0.552 0.565
O 0.263 0.561 0.011
O 0.291 0.371 0.769
O 0.430 0.189 0.590
O 0.770 0.870 0.738
O 0.372 0.748 0.820
O 0.199 0.985 0.991
O 0.234 0.007 0.500
The shared sites:
1 0.437 0.754 0.514
2 0.968 0.972 0.384
3 0.463 0.382 0.349
4 0.527 0.534 0.148
5 0.999 0.919 0.135
6 0.955 0.227 0.000
7 0.513 0.493 0.875
8 0.007 0.886 0.863
9 0.010 0.031 0.646
10 0.507 0.414 0.637

Each line gives the elements on the shared sites in that order, the space group before relaxing if it isn't P1, the number of arrangements that symmetry makes the same as this one, the relaxed volume in Å³/atom, and the energy in meV per atom above the lowest state of Ca3Sc2P4O16 that the search found. These are the 100 lowest of the 210, in no order.

Ca Ca Sc Ca Ca Ca Sc Sc Ca Sc, ×1, 12.71, +22.4
Ca Ca Ca Sc Sc Ca Ca Ca Sc Sc, ×1, 12.61, +18.9
Sc Ca Ca Sc Ca Sc Ca Ca Ca Sc, ×1, 12.78, +34.0
Ca Ca Sc Sc Ca Ca Ca Ca Sc Sc, ×1, 12.65, +25.9
Ca Ca Ca Ca Sc Ca Sc Sc Ca Sc, ×1, 12.65, +30.1
Sc Sc Sc Ca Ca Sc Ca Ca Ca Ca, ×1, 12.98, +37.9
Ca Sc Sc Ca Sc Ca Ca Ca Sc Ca, ×1, 12.82, +32.1
Ca Sc Sc Sc Ca Ca Ca Ca Ca Sc, ×1, 12.70, +30.2
Ca Sc Ca Sc Sc Ca Ca Ca Ca Sc, ×1, 12.62, +23.8
Ca Sc Sc Ca Sc Ca Ca Sc Ca Ca, ×1, 12.80, +19.3
Ca Sc Sc Ca Ca Ca Sc Ca Ca Sc, ×1, 12.68, +31.0
Sc Ca Ca Ca Sc Sc Ca Sc Ca Ca, ×1, 12.73, +29.1
Ca Ca Sc Ca Ca Ca Sc Ca Sc Sc, ×1, 12.68, +36.6
Ca Ca Ca Sc Sc Ca Ca Sc Ca Sc, ×1, 12.68, +13.3
Ca Ca Sc Sc Ca Ca Ca Sc Ca Sc, ×1, 12.71, +11.1
Ca Ca Sc Ca Sc Ca Ca Sc Sc Ca, ×1, 12.63, +26.7
Sc Ca Sc Ca Ca Sc Ca Sc Ca Ca, ×1, 12.75, +27.9
Ca Ca Sc Sc Ca Sc Ca Ca Ca Sc, ×1, 12.72, +24.4
Ca Ca Sc Ca Sc Sc Ca Ca Sc Ca, ×1, 12.58, +37.6
Ca Ca Ca Sc Sc Sc Ca Ca Ca Sc, ×1, 12.76, +34.1
Ca Sc Sc Ca Sc Sc Ca Ca Ca Ca, ×1, 12.89, +35.6
Sc Sc Ca Ca Sc Ca Ca Sc Ca Ca, ×1, 12.78, +24.0
Sc Sc Sc Ca Ca Ca Ca Sc Ca Ca, ×1, 13.07, +21.3
Ca Ca Sc Ca Sc Sc Ca Sc Ca Ca, ×1, 12.76, +32.6
Sc Ca Ca Ca Sc Ca Ca Sc Sc Ca, ×1, 12.71, +34.6
Ca Ca Sc Ca Ca Sc Sc Ca Ca Sc, ×1, 12.75, +27.4
Sc Ca Ca Sc Ca Ca Ca Sc Ca Sc, ×1, 12.69, +25.2
Ca Sc Ca Ca Ca Sc Ca Ca Sc Sc, ×1, 12.71, +34.3
Sc Sc Ca Ca Sc Ca Ca Ca Ca Sc, ×1, 12.66, +33.5
Ca Ca Sc Ca Sc Sc Ca Ca Ca Sc, ×1, 12.76, +20.9
Ca Ca Sc Sc Ca Sc Ca Ca Sc Ca, ×1, 12.68, +36.4
Sc Ca Sc Ca Sc Ca Sc Ca Ca Ca, ×1, 12.91, +25.5
Sc Ca Ca Ca Sc Ca Ca Sc Ca Sc, ×1, 12.97, +6.0
Ca Ca Ca Ca Ca Sc Ca Sc Sc Sc, ×1, 12.70, +31.0
Sc Ca Sc Ca Ca Ca Ca Sc Ca Sc, ×1, 12.73, +16.4
Ca Ca Sc Sc Ca Sc Ca Sc Ca Ca, ×1, 12.80, +38.7
Ca Sc Ca Ca Ca Sc Ca Sc Ca Sc, ×1, 12.73, +16.6
Ca Sc Sc Ca Ca Ca Sc Sc Ca Ca, ×1, 12.98, +28.9
Ca Sc Ca Sc Sc Ca Ca Ca Sc Ca, ×1, 12.68, +37.5
Sc Sc Ca Sc Ca Sc Ca Ca Ca Ca, ×1, 12.87, +36.0
Ca Sc Ca Ca Sc Ca Sc Sc Ca Ca, ×1, 12.54, +37.4
Ca Sc Sc Ca Sc Ca Ca Ca Ca Sc, ×1, 12.75, +18.7
Sc Ca Sc Ca Ca Sc Ca Ca Ca Sc, ×1, 12.80, +26.9
Ca Ca Sc Ca Sc Ca Ca Ca Sc Sc, ×1, 12.64, +13.6
Sc Ca Ca Ca Sc Sc Ca Ca Ca Sc, ×1, 12.77, +31.0
Ca Ca Sc Ca Sc Ca Ca Sc Ca Sc, ×1, 12.70, 0.0
Ca Ca Sc Sc Ca Ca Ca Sc Sc Ca, ×1, 12.58, +36.6
Sc Ca Ca Sc Ca Sc Ca Sc Ca Ca, ×1, 12.74, +32.3
Ca Ca Ca Sc Sc Ca Ca Sc Sc Ca, ×1, 12.62, +31.6
Ca Sc Ca Ca Ca Ca Ca Sc Sc Sc, ×1, 12.77, +35.2
Ca Sc Ca Sc Sc Ca Ca Sc Ca Ca, ×1, 12.65, +29.1
Ca Sc Sc Sc Ca Ca Ca Sc Ca Ca, ×1, 12.76, +32.8
Ca Ca Ca Ca Sc Sc Ca Sc Ca Sc, ×1, 12.71, +20.9
Sc Ca Ca Sc Sc Ca Ca Sc Ca Ca, ×1, 12.74, +24.3
Sc Ca Sc Sc Ca Ca Ca Sc Ca Ca, ×1, 12.74, +37.9
Ca Ca Sc Ca Ca Sc Ca Sc Ca Sc, ×1, 12.76, +6.9
Sc Sc Ca Ca Sc Ca Sc Ca Ca Ca, ×1, 12.88, +34.6
Sc Sc Sc Ca Ca Ca Sc Ca Ca Ca, ×1, 13.07, +34.2
Ca Sc Ca Sc Ca Sc Ca Sc Ca Ca, ×1, 12.66, +33.8
Sc Sc Ca Ca Ca Ca Ca Sc Ca Sc, ×1, 12.93, +23.6
Ca Sc Sc Ca Ca Sc Ca Ca Ca Sc, ×1, 12.84, +15.9
Sc Sc Ca Sc Sc Ca Ca Ca Ca Ca, ×1, 12.73, +34.3
Ca Sc Ca Ca Sc Sc Ca Ca Ca Sc, ×1, 12.60, +30.7
Ca Ca Ca Ca Sc Sc Ca Ca Sc Sc, ×1, 12.64, +29.6
Sc Ca Sc Ca Ca Ca Sc Sc Ca Ca, ×1, 12.71, +35.1
Sc Ca Ca Sc Sc Ca Ca Ca Sc Ca, ×1, 12.71, +36.5
Sc Ca Ca Ca Sc Ca Sc Sc Ca Ca, ×1, 12.85, +23.8
Sc Ca Sc Ca Sc Ca Ca Ca Ca Sc, ×1, 12.66, +21.9
Ca Ca Sc Ca Ca Sc Ca Ca Sc Sc, ×1, 12.75, +18.3
Ca Ca Sc Sc Sc Ca Ca Sc Ca Ca, ×1, 12.54, +32.6
Ca Ca Sc Ca Ca Ca Ca Sc Sc Sc, ×1, 12.70, +16.6
Sc Ca Ca Ca Ca Sc Ca Sc Ca Sc, ×1, 12.75, +24.3
Ca Ca Ca Ca Sc Ca Ca Sc Sc Sc, ×1, 12.67, +19.8
Ca Sc Sc Ca Sc Ca Sc Ca Ca Ca, ×1, 12.96, +28.9
Ca Sc Ca Ca Sc Ca Ca Sc Ca Sc, ×1, 12.60, +16.0
Ca Sc Sc Ca Ca Ca Ca Sc Ca Sc, ×1, 12.79, +7.3
Ca Sc Ca Ca Sc Ca Ca Ca Sc Sc, ×1, 12.61, +31.8
Ca Sc Sc Ca Ca Ca Ca Ca Sc Sc, ×1, 12.83, +34.0
Ca Ca Sc Sc Sc Ca Ca Ca Sc Ca, ×1, 12.59, +32.2
Ca Ca Sc Ca Sc Ca Sc Sc Ca Ca, ×1, 12.66, +30.2
Ca Sc Sc Ca Ca Ca Ca Sc Sc Ca, ×1, 12.87, +32.0
Sc Sc Ca Ca Ca Sc Ca Sc Ca Ca, ×1, 12.72, +32.5
Ca Sc Ca Ca Sc Ca Ca Sc Sc Ca, ×1, 12.63, +37.2
Ca Sc Ca Sc Ca Ca Ca Sc Ca Sc, ×1, 12.59, +21.0
Ca Ca Sc Ca Sc Ca Sc Ca Ca Sc, ×1, 12.71, +24.1
Ca Ca Ca Sc Ca Ca Ca Sc Sc Sc, ×1, 12.63, +26.1
Ca Ca Sc Sc Sc Ca Ca Ca Ca Sc, ×1, 12.64, +22.0
Ca Sc Ca Ca Ca Ca Sc Sc Ca Sc, ×1, 12.92, +29.8
Ca Sc Ca Sc Ca Ca Ca Ca Sc Sc, ×1, 12.66, +36.9
Ca Sc Ca Ca Sc Sc Ca Sc Ca Ca, ×1, 12.63, +34.7
Ca Sc Sc Ca Ca Sc Ca Sc Ca Ca, ×1, 12.86, +21.1
Ca Ca Sc Ca Ca Sc Ca Sc Sc Ca, ×1, 12.71, +35.7
Sc Ca Sc Ca Sc Ca Ca Sc Ca Ca, ×1, 12.71, +21.7
Ca Ca Ca Sc Ca Sc Ca Sc Ca Sc, ×1, 12.76, +19.5
Sc Ca Sc Ca Sc Ca Ca Ca Sc Ca, ×1, 12.73, +38.4
Sc Ca Sc Sc Ca Ca Ca Ca Ca Sc, ×1, 12.65, +37.1
Ca Ca Ca Sc Ca Sc Ca Ca Sc Sc, ×1, 12.68, +26.4
Sc Ca Ca Sc Sc Ca Ca Ca Ca Sc, ×1, 12.86, +26.3
Ca Sc Ca Sc Ca Sc Ca Ca Ca Sc, ×1, 12.65, +26.9
Ca Sc Sc Ca Ca Sc Ca Ca Sc Ca, ×1, 12.88, +31.4

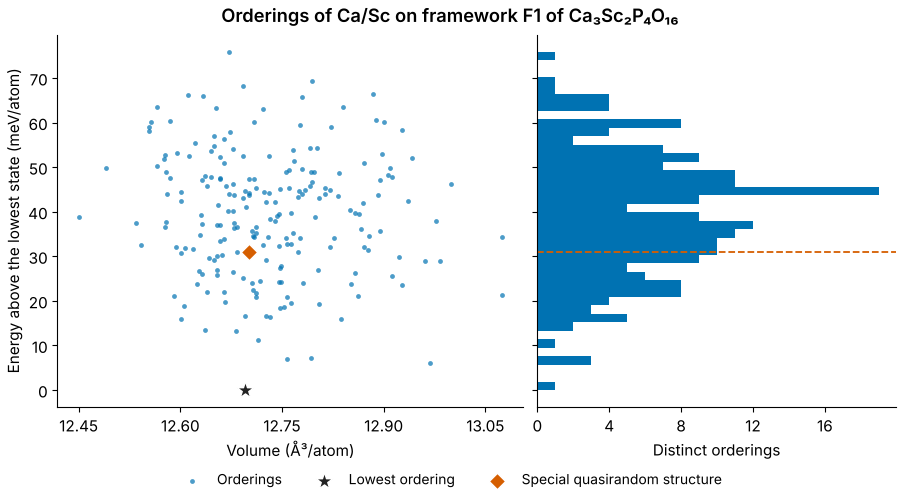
The 210 distinct orderings of Ca/Sc in the 50-atom cell of framework F1 lie from 0.0 to +75.9 meV/atom once relaxed. The special quasirandom structure lies at +31.0. The mean over all arrangements is +39.3.
